# The melt: density, structure, diffusion, conductivity and viscosity: Ba3Sr2PbSe6O18, polymorph F1

The nominal charges in Ba3Sr2PbSe6O18 are Ba +2, Sr +2, Pb +2, Se +4 and O -2.

Classical molecular dynamics of the melt in a learned interatomic potential, with diffusion from mean squared displacements and viscosity from the Green–Kubo relation. A melt has no memory of a polymorph, so this holds for the composition. The box holds 480 atoms for 82 ps, so the melt cannot part into two liquids or lose a gas as a real one might, and diffusion in so small a box is somewhat too slow. The nuclei are classical, and the potential has no explicit electrons.

A box of 480 atoms was melted at 2280 K and drawn out into a cube. Copies were run at 1.05, 1.2 and 1.35 times 1460 K, from which a slab of polymorph F1 showed signs of melting beside its melt in the runs on the crystal. The melting point may lie well below that. Each settled for 12 ps and was measured for 20 ps at zero pressure, and then ran for 50 ps at its mean volume with a weak thermostat. The time step was 2 fs.

A run is left out if it swelled to over 2.5 times the volume of the crystal at rest, as when something boils off, or if its volume drifted steadily by over 6% from the first three tenths of the measured stretch to the last three. So is any run hotter than one that swelled.

| T (K) | Volume over the crystal's | Drift (%) | Kept |
| --- | --- | --- | --- |
| 1530 | 1.31 ± 0.01 | 0.3 | yes |
| 1750 | 1.39 ± 0.03 | -4.8 | yes |
| 1970 | 1.39 ± 0.03 | -3.6 | yes |

At 1750 and 1970 K the volume still changed by over 3%, so the values there are rough.

## Density and heat capacity

The enthalpy is measured from the crystal at rest, whose volume is 16.07 Å³ per atom. Errors are from five blocks, and are doubled, since a melt's blocks are correlated. The density is 1.66054 × 51.874/V, where 51.874 is the mean atomic mass.

| T set (K) | T found (K) | Enthalpy (meV/atom) | V (Å³/atom) | Density (g/cm³) |
| --- | --- | --- | --- | --- |
| 1530 | 1528 | 549.0 ± 6.5 | 21.03 ± 0.18 | 4.097 ± 0.035 |
| 1750 | 1756 | 630.9 ± 11.2 | 22.29 ± 0.51 | 3.865 ± 0.088 |
| 1970 | 1975 | 701.2 ± 11.2 | 22.40 ± 0.46 | 3.846 ± 0.079 |

A melt that is still settling, or boiling, shows a drift. These are successive tenths of each measured stretch, as the enthalpy and V.

| Tenth | 1530 K | 1750 K | 1970 K |
| --- | --- | --- | --- |
| 1 | 554.8, 20.58 | 640.4, 22.51 | 704.1, 23.33 |
| 2 | 549.0, 21.02 | 642.6, 23.00 | 713.1, 22.80 |
| 3 | 535.0, 21.18 | 645.6, 22.85 | 717.9, 22.67 |
| 4 | 548.2, 21.32 | 648.4, 22.78 | 710.0, 23.02 |
| 5 | 537.5, 21.37 | 626.3, 22.95 | 694.8, 22.15 |
| 6 | 544.2, 20.91 | 623.4, 22.06 | 677.8, 21.91 |
| 7 | 558.0, 20.92 | 618.0, 21.67 | 677.7, 21.75 |
| 8 | 550.3, 20.72 | 620.2, 21.68 | 700.6, 22.21 |
| 9 | 552.5, 21.13 | 620.7, 21.60 | 695.1, 22.01 |
| 10 | 560.4, 21.10 | 623.6, 21.78 | 720.9, 22.12 |

A straight line's slope is Σ (T − T̄) y / Σ (T − T̄)², with the temperatures found, and its error is from the points' errors or their scatter, whichever is larger. With y = ln V the expansion is 14.19/99918 = 142 ± 67 × 10⁻⁶/K, and with y the enthalpy the heat capacity is 34035/99918 = 0.3406 meV/K per atom, or 3.95 ± 0.34 k.

## Structure

g(r) is the density of one element's atoms at a distance r from another's, over their mean density. It was gathered in steps of 0.05 Å, and is printed in steps of 0.1 Å from the first that isn't empty.

At 1530 K:

| r (Å) | O–O | O–Se | O–Sr | O–Ba | O–Pb | Se–Se | Se–Sr | Se–Ba | Se–Pb | Sr–Sr | Sr–Ba | Sr–Pb | Ba–Ba | Ba–Pb | Pb–Pb |
| --- | --- | --- | --- | --- | --- | --- | --- | --- | --- | --- | --- | --- | --- | --- | --- |
| 1.45 | 0 | 0.01 | 0 | 0 | 0 | 0 | 0 | 0 | 0 | 0 | 0 | 0 | 0 | 0 | 0 |
| 1.55 | 0 | 1.80 | 0 | 0 | 0 | 0 | 0 | 0 | 0 | 0 | 0 | 0 | 0 | 0 | 0 |
| 1.65 | 0 | 12.00 | 0 | 0 | 0 | 0 | 0 | 0 | 0 | 0 | 0 | 0 | 0 | 0 | 0 |
| 1.75 | 0 | 11.10 | 0 | 0 | 0 | 0 | 0 | 0 | 0 | 0 | 0 | 0 | 0 | 0 | 0 |
| 1.85 | 0 | 3.07 | 0 | 0 | 0.01 | 0 | 0 | 0 | 0 | 0 | 0 | 0 | 0 | 0 | 0 |
| 1.95 | 0 | 0.46 | 0 | 0 | 0.12 | 0 | 0 | 0 | 0 | 0 | 0 | 0 | 0 | 0 | 0 |
| 2.05 | 0 | 0.06 | 0.06 | 0 | 0.70 | 0 | 0 | 0 | 0 | 0 | 0 | 0 | 0 | 0 | 0 |
| 2.15 | 0 | 0.02 | 0.47 | 0.04 | 2.02 | 0 | 0 | 0 | 0 | 0 | 0 | 0 | 0 | 0 | 0 |
| 2.25 | 0.06 | 0.01 | 1.66 | 0.22 | 2.85 | 0 | 0 | 0 | 0 | 0 | 0 | 0 | 0 | 0 | 0 |
| 2.35 | 0.34 | 0.01 | 3.12 | 0.83 | 3.19 | 0 | 0 | 0 | 0 | 0 | 0 | 0 | 0 | 0 | 0 |
| 2.45 | 1.00 | 0.03 | 4.01 | 1.93 | 2.64 | 0 | 0 | 0 | 0 | 0 | 0 | 0 | 0 | 0 | 0 |
| 2.55 | 1.93 | 0.06 | 3.88 | 2.91 | 2.25 | 0 | 0 | 0 | 0 | 0 | 0 | 0 | 0 | 0 | 0 |
| 2.65 | 2.27 | 0.10 | 3.33 | 3.34 | 1.93 | 0 | 0 | 0 | 0.01 | 0 | 0 | 0 | 0 | 0 | 0 |
| 2.75 | 1.94 | 0.17 | 2.56 | 3.15 | 1.55 | 0.01 | 0.01 | 0 | 0.03 | 0 | 0 | 0 | 0 | 0 | 0 |
| 2.85 | 1.38 | 0.22 | 1.90 | 2.76 | 1.26 | 0.03 | 0.13 | 0.01 | 0.10 | 0 | 0 | 0 | 0 | 0 | 0 |
| 2.95 | 0.99 | 0.27 | 1.49 | 2.25 | 1.18 | 0.05 | 0.40 | 0.07 | 0.40 | 0 | 0 | 0.01 | 0 | 0 | 0 |
| 3.05 | 0.88 | 0.35 | 1.14 | 1.76 | 0.99 | 0.14 | 0.82 | 0.24 | 0.97 | 0.01 | 0 | 0.01 | 0 | 0.01 | 0 |
| 3.15 | 0.89 | 0.39 | 0.91 | 1.42 | 0.81 | 0.20 | 1.60 | 0.64 | 2.04 | 0.03 | 0 | 0.06 | 0.01 | 0.01 | 0.20 |
| 3.25 | 0.89 | 0.46 | 0.76 | 1.11 | 0.78 | 0.30 | 2.40 | 1.16 | 2.33 | 0.09 | 0.02 | 0.08 | 0 | 0.05 | 0.09 |
| 3.35 | 0.93 | 0.52 | 0.64 | 0.94 | 0.72 | 0.46 | 2.85 | 1.92 | 2.84 | 0.09 | 0.04 | 0.24 | 0.01 | 0.11 | 0.31 |
| 3.45 | 0.94 | 0.54 | 0.59 | 0.79 | 0.74 | 0.53 | 3.03 | 2.50 | 2.95 | 0.23 | 0.11 | 0.37 | 0.05 | 0.28 | 0.88 |
| 3.55 | 0.94 | 0.62 | 0.57 | 0.72 | 0.69 | 0.70 | 3.05 | 2.95 | 3.03 | 0.50 | 0.20 | 0.60 | 0.09 | 0.41 | 0.52 |
| 3.65 | 0.92 | 0.69 | 0.58 | 0.63 | 0.66 | 0.75 | 2.98 | 3.00 | 2.95 | 0.77 | 0.46 | 0.80 | 0.16 | 0.72 | 1.02 |
| 3.75 | 0.91 | 0.78 | 0.57 | 0.62 | 0.71 | 0.87 | 3.02 | 2.99 | 2.78 | 1.14 | 0.59 | 1.02 | 0.32 | 0.90 | 0.82 |
| 3.85 | 0.88 | 0.82 | 0.55 | 0.57 | 0.67 | 0.86 | 2.87 | 2.92 | 2.33 | 1.23 | 0.87 | 1.37 | 0.52 | 1.04 | 1.25 |
| 3.95 | 0.88 | 0.89 | 0.63 | 0.60 | 0.81 | 0.95 | 2.48 | 2.74 | 1.91 | 1.76 | 1.23 | 1.51 | 0.71 | 1.34 | 1.06 |
| 4.05 | 0.88 | 0.99 | 0.69 | 0.64 | 0.80 | 0.92 | 2.02 | 2.51 | 1.43 | 2.01 | 1.50 | 1.57 | 1.15 | 1.55 | 1.23 |
| 4.15 | 0.87 | 1.07 | 0.75 | 0.66 | 0.87 | 1.00 | 1.48 | 2.20 | 1.31 | 2.34 | 1.61 | 1.38 | 1.34 | 1.80 | 0.99 |
| 4.25 | 0.89 | 1.13 | 0.82 | 0.71 | 0.84 | 1.03 | 1.13 | 1.73 | 1.05 | 1.87 | 1.76 | 1.65 | 1.49 | 1.67 | 1.17 |
| 4.35 | 0.91 | 1.19 | 0.90 | 0.77 | 0.98 | 1.03 | 0.95 | 1.38 | 0.93 | 1.99 | 1.92 | 1.46 | 1.71 | 1.75 | 1.06 |
| 4.45 | 0.93 | 1.26 | 0.99 | 0.86 | 1.06 | 1.07 | 0.70 | 1.14 | 0.82 | 1.93 | 1.83 | 1.39 | 1.88 | 1.91 | 0.86 |
| 4.55 | 0.98 | 1.25 | 1.07 | 0.92 | 1.10 | 1.04 | 0.62 | 0.90 | 0.76 | 1.85 | 1.77 | 1.23 | 1.80 | 1.76 | 1.04 |
| 4.65 | 1.00 | 1.26 | 1.11 | 1.00 | 1.15 | 1.10 | 0.53 | 0.72 | 0.63 | 1.83 | 1.69 | 1.22 | 1.87 | 1.58 | 1.14 |
| 4.75 | 1.05 | 1.27 | 1.18 | 1.06 | 1.21 | 1.07 | 0.43 | 0.64 | 0.59 | 1.50 | 1.56 | 1.18 | 1.75 | 1.48 | 0.69 |
| 4.85 | 1.08 | 1.23 | 1.20 | 1.08 | 1.12 | 1.12 | 0.45 | 0.60 | 0.60 | 1.57 | 1.45 | 1.10 | 1.49 | 1.37 | 0.94 |
| 4.95 | 1.09 | 1.20 | 1.14 | 1.17 | 1.04 | 1.14 | 0.45 | 0.53 | 0.55 | 1.15 | 1.41 | 1.02 | 1.45 | 1.19 | 0.84 |
| 5.05 | 1.13 | 1.18 | 1.05 | 1.14 | 1.00 | 1.15 | 0.45 | 0.45 | 0.55 | 1.13 | 1.24 | 0.98 | 1.33 | 1.29 | 0.88 |
| 5.15 | 1.12 | 1.14 | 1.03 | 1.11 | 0.93 | 1.16 | 0.45 | 0.50 | 0.59 | 0.91 | 1.04 | 0.88 | 1.28 | 1.21 | 0.78 |
| 5.25 | 1.14 | 1.16 | 0.95 | 1.06 | 0.90 | 1.19 | 0.44 | 0.47 | 0.59 | 0.96 | 0.95 | 0.83 | 1.11 | 1.06 | 0.82 |
| 5.35 | 1.13 | 1.12 | 0.91 | 0.99 | 0.89 | 1.26 | 0.47 | 0.50 | 0.55 | 0.93 | 0.90 | 0.81 | 0.97 | 1.00 | 0.65 |
| 5.45 | 1.12 | 1.10 | 0.87 | 0.94 | 0.92 | 1.24 | 0.50 | 0.46 | 0.58 | 0.84 | 0.81 | 0.78 | 0.96 | 0.96 | 0.66 |
| 5.55 | 1.12 | 1.10 | 0.86 | 0.92 | 0.85 | 1.28 | 0.55 | 0.50 | 0.62 | 0.79 | 0.73 | 0.72 | 0.84 | 0.88 | 0.59 |
| 5.65 | 1.08 | 1.11 | 0.86 | 0.88 | 0.90 | 1.29 | 0.55 | 0.52 | 0.60 | 0.77 | 0.69 | 0.92 | 0.80 | 0.91 | 0.55 |
| 5.75 | 1.05 | 1.08 | 0.88 | 0.89 | 0.88 | 1.30 | 0.59 | 0.55 | 0.65 | 0.74 | 0.73 | 0.79 | 0.78 | 0.89 | 0.70 |
| 5.85 | 1.04 | 1.10 | 0.91 | 0.87 | 0.92 | 1.26 | 0.65 | 0.59 | 0.69 | 0.78 | 0.68 | 0.74 | 0.77 | 0.87 | 0.57 |
| 5.95 | 1.02 | 1.11 | 0.91 | 0.90 | 0.91 | 1.28 | 0.69 | 0.63 | 0.76 | 0.86 | 0.66 | 0.77 | 0.77 | 0.84 | 0.58 |

At 1750 K:

| r (Å) | O–O | O–Se | O–Sr | O–Ba | O–Pb | Se–Se | Se–Sr | Se–Ba | Se–Pb | Sr–Sr | Sr–Ba | Sr–Pb | Ba–Ba | Ba–Pb | Pb–Pb |
| --- | --- | --- | --- | --- | --- | --- | --- | --- | --- | --- | --- | --- | --- | --- | --- |
| 1.45 | 0 | 0.02 | 0 | 0 | 0 | 0 | 0 | 0 | 0 | 0 | 0 | 0 | 0 | 0 | 0 |
| 1.55 | 0 | 2.21 | 0 | 0 | 0 | 0 | 0 | 0 | 0 | 0 | 0 | 0 | 0 | 0 | 0 |
| 1.65 | 0 | 12.14 | 0 | 0 | 0 | 0 | 0 | 0 | 0 | 0 | 0 | 0 | 0 | 0 | 0 |
| 1.75 | 0 | 11.37 | 0 | 0 | 0 | 0 | 0 | 0 | 0 | 0 | 0 | 0 | 0 | 0 | 0 |
| 1.85 | 0 | 3.57 | 0 | 0 | 0.02 | 0 | 0 | 0 | 0 | 0 | 0 | 0 | 0 | 0 | 0 |
| 1.95 | 0 | 0.67 | 0.01 | 0 | 0.18 | 0 | 0 | 0 | 0 | 0 | 0 | 0 | 0 | 0 | 0 |
| 2.05 | 0 | 0.13 | 0.11 | 0 | 1.05 | 0 | 0 | 0 | 0 | 0 | 0 | 0 | 0 | 0 | 0 |
| 2.15 | 0.01 | 0.03 | 0.69 | 0.06 | 2.23 | 0 | 0 | 0 | 0 | 0 | 0 | 0 | 0 | 0 | 0 |
| 2.25 | 0.09 | 0.02 | 1.81 | 0.35 | 3.11 | 0 | 0 | 0 | 0 | 0 | 0 | 0 | 0 | 0 | 0 |
| 2.35 | 0.37 | 0.02 | 3.30 | 1.07 | 3.16 | 0 | 0 | 0 | 0 | 0 | 0 | 0 | 0 | 0 | 0 |
| 2.45 | 1.09 | 0.04 | 3.94 | 2.07 | 2.68 | 0 | 0 | 0 | 0 | 0 | 0 | 0 | 0 | 0 | 0 |
| 2.55 | 1.90 | 0.07 | 3.74 | 2.86 | 2.16 | 0 | 0 | 0 | 0 | 0 | 0 | 0 | 0 | 0 | 0 |
| 2.65 | 2.28 | 0.11 | 3.23 | 3.19 | 1.77 | 0 | 0 | 0 | 0 | 0 | 0 | 0 | 0 | 0 | 0 |
| 2.75 | 1.97 | 0.16 | 2.54 | 3.07 | 1.36 | 0.01 | 0.06 | 0.01 | 0.06 | 0 | 0 | 0 | 0 | 0 | 0 |
| 2.85 | 1.43 | 0.20 | 1.96 | 2.58 | 1.19 | 0.03 | 0.16 | 0.03 | 0.21 | 0 | 0 | 0 | 0 | 0 | 0 |
| 2.95 | 1.04 | 0.26 | 1.45 | 2.09 | 1.08 | 0.05 | 0.47 | 0.12 | 0.69 | 0 | 0 | 0 | 0 | 0.01 | 0.12 |
| 3.05 | 0.88 | 0.32 | 1.18 | 1.69 | 0.93 | 0.15 | 1.06 | 0.33 | 1.19 | 0.01 | 0.01 | 0.01 | 0 | 0.02 | 0.17 |
| 3.15 | 0.85 | 0.38 | 0.92 | 1.40 | 0.83 | 0.21 | 1.78 | 0.77 | 1.81 | 0.03 | 0.01 | 0.05 | 0 | 0.02 | 0.22 |
| 3.25 | 0.85 | 0.44 | 0.77 | 1.14 | 0.79 | 0.31 | 2.62 | 1.32 | 2.44 | 0.06 | 0.03 | 0.06 | 0 | 0.08 | 0.40 |
| 3.35 | 0.87 | 0.48 | 0.70 | 0.92 | 0.70 | 0.41 | 2.78 | 1.86 | 2.53 | 0.17 | 0.05 | 0.15 | 0.04 | 0.13 | 0.95 |
| 3.45 | 0.90 | 0.52 | 0.61 | 0.83 | 0.67 | 0.51 | 3.04 | 2.40 | 2.69 | 0.26 | 0.13 | 0.45 | 0.04 | 0.19 | 1.38 |
| 3.55 | 0.89 | 0.60 | 0.60 | 0.76 | 0.71 | 0.60 | 3.04 | 2.77 | 2.92 | 0.56 | 0.23 | 0.43 | 0.09 | 0.34 | 1.47 |
| 3.65 | 0.91 | 0.67 | 0.57 | 0.68 | 0.69 | 0.66 | 2.93 | 2.92 | 2.70 | 0.80 | 0.45 | 0.86 | 0.21 | 0.59 | 1.79 |
| 3.75 | 0.89 | 0.73 | 0.61 | 0.67 | 0.76 | 0.70 | 2.88 | 3.01 | 2.55 | 1.02 | 0.67 | 1.12 | 0.32 | 0.73 | 1.97 |
| 3.85 | 0.89 | 0.77 | 0.61 | 0.64 | 0.78 | 0.80 | 2.76 | 2.91 | 2.21 | 1.38 | 0.96 | 1.12 | 0.46 | 1.00 | 2.55 |
| 3.95 | 0.87 | 0.86 | 0.68 | 0.65 | 0.81 | 0.82 | 2.31 | 2.72 | 2.00 | 1.60 | 1.22 | 1.15 | 0.81 | 1.06 | 2.05 |
| 4.05 | 0.88 | 0.95 | 0.68 | 0.67 | 0.85 | 0.89 | 1.99 | 2.41 | 1.49 | 1.76 | 1.41 | 1.49 | 1.00 | 1.31 | 2.56 |
| 4.15 | 0.90 | 1.03 | 0.79 | 0.67 | 0.86 | 0.96 | 1.56 | 2.14 | 1.23 | 1.86 | 1.69 | 1.37 | 1.19 | 1.23 | 1.76 |
| 4.25 | 0.89 | 1.11 | 0.83 | 0.72 | 0.90 | 0.97 | 1.10 | 1.84 | 1.04 | 1.72 | 1.75 | 1.40 | 1.43 | 1.47 | 1.68 |
| 4.35 | 0.93 | 1.19 | 0.91 | 0.80 | 1.04 | 1.05 | 0.87 | 1.41 | 0.91 | 1.78 | 1.98 | 1.46 | 1.63 | 1.39 | 2.11 |
| 4.45 | 0.95 | 1.19 | 0.99 | 0.88 | 1.02 | 1.04 | 0.76 | 1.11 | 0.77 | 1.64 | 1.79 | 1.40 | 1.62 | 1.48 | 1.48 |
| 4.55 | 0.97 | 1.24 | 1.06 | 0.91 | 1.09 | 1.01 | 0.59 | 0.91 | 0.82 | 1.47 | 1.79 | 1.21 | 1.68 | 1.45 | 1.31 |
| 4.65 | 1.00 | 1.24 | 1.11 | 0.99 | 1.16 | 1.10 | 0.49 | 0.78 | 0.68 | 1.40 | 1.76 | 1.16 | 1.74 | 1.33 | 1.77 |
| 4.75 | 1.04 | 1.25 | 1.16 | 1.06 | 1.18 | 1.07 | 0.56 | 0.65 | 0.65 | 1.37 | 1.50 | 1.29 | 1.54 | 1.28 | 1.67 |
| 4.85 | 1.06 | 1.23 | 1.16 | 1.13 | 1.09 | 1.13 | 0.49 | 0.58 | 0.59 | 1.19 | 1.51 | 1.20 | 1.40 | 1.19 | 1.56 |
| 4.95 | 1.09 | 1.20 | 1.14 | 1.16 | 1.04 | 1.13 | 0.44 | 0.57 | 0.63 | 1.05 | 1.36 | 0.93 | 1.45 | 1.14 | 1.41 |
| 5.05 | 1.11 | 1.18 | 1.05 | 1.15 | 1.01 | 1.19 | 0.49 | 0.56 | 0.66 | 1.03 | 1.26 | 1.06 | 1.22 | 0.99 | 1.36 |
| 5.15 | 1.10 | 1.17 | 0.96 | 1.10 | 0.96 | 1.22 | 0.48 | 0.54 | 0.61 | 0.99 | 1.29 | 1.02 | 1.32 | 0.94 | 1.35 |
| 5.25 | 1.11 | 1.15 | 0.93 | 1.06 | 0.95 | 1.19 | 0.49 | 0.51 | 0.58 | 0.78 | 1.10 | 0.82 | 1.13 | 0.93 | 1.39 |
| 5.35 | 1.13 | 1.13 | 0.89 | 1.01 | 0.90 | 1.25 | 0.52 | 0.52 | 0.64 | 0.77 | 0.99 | 0.78 | 1.10 | 0.91 | 1.06 |
| 5.45 | 1.11 | 1.13 | 0.83 | 0.94 | 0.90 | 1.27 | 0.50 | 0.51 | 0.64 | 0.81 | 0.95 | 0.87 | 0.95 | 0.88 | 1.27 |
| 5.55 | 1.09 | 1.12 | 0.86 | 0.92 | 0.91 | 1.27 | 0.58 | 0.54 | 0.60 | 0.77 | 0.84 | 0.84 | 0.96 | 0.80 | 1.42 |
| 5.65 | 1.09 | 1.12 | 0.85 | 0.87 | 0.90 | 1.32 | 0.60 | 0.55 | 0.67 | 0.66 | 0.83 | 0.69 | 0.90 | 0.89 | 1.42 |
| 5.75 | 1.05 | 1.12 | 0.86 | 0.86 | 0.93 | 1.31 | 0.65 | 0.57 | 0.71 | 0.68 | 0.91 | 0.80 | 0.97 | 0.81 | 1.26 |
| 5.85 | 1.05 | 1.10 | 0.88 | 0.86 | 0.92 | 1.33 | 0.68 | 0.58 | 0.76 | 0.72 | 0.84 | 0.73 | 0.84 | 0.78 | 1.07 |
| 5.95 | 1.03 | 1.09 | 0.91 | 0.89 | 0.91 | 1.29 | 0.71 | 0.65 | 0.77 | 0.76 | 0.89 | 0.81 | 0.81 | 0.76 | 1.07 |

At 1970 K:

| r (Å) | O–O | O–Se | O–Sr | O–Ba | O–Pb | Se–Se | Se–Sr | Se–Ba | Se–Pb | Sr–Sr | Sr–Ba | Sr–Pb | Ba–Ba | Ba–Pb | Pb–Pb |
| --- | --- | --- | --- | --- | --- | --- | --- | --- | --- | --- | --- | --- | --- | --- | --- |
| 1.45 | 0 | 0.03 | 0 | 0 | 0 | 0 | 0 | 0 | 0 | 0 | 0 | 0 | 0 | 0 | 0 |
| 1.55 | 0 | 2.58 | 0 | 0 | 0 | 0 | 0 | 0 | 0 | 0 | 0 | 0 | 0 | 0 | 0 |
| 1.65 | 0 | 11.71 | 0 | 0 | 0 | 0 | 0 | 0 | 0 | 0 | 0 | 0 | 0 | 0 | 0 |
| 1.75 | 0 | 10.68 | 0 | 0 | 0 | 0 | 0 | 0 | 0 | 0 | 0 | 0 | 0 | 0 | 0 |
| 1.85 | 0 | 3.91 | 0 | 0 | 0.03 | 0 | 0 | 0 | 0 | 0 | 0 | 0 | 0 | 0 | 0 |
| 1.95 | 0 | 0.91 | 0.02 | 0 | 0.35 | 0 | 0 | 0 | 0 | 0 | 0 | 0 | 0 | 0 | 0 |
| 2.05 | 0 | 0.20 | 0.16 | 0.01 | 1.29 | 0 | 0 | 0 | 0 | 0 | 0 | 0 | 0 | 0 | 0 |
| 2.15 | 0.02 | 0.06 | 0.85 | 0.09 | 2.34 | 0 | 0 | 0 | 0 | 0 | 0 | 0 | 0 | 0 | 0 |
| 2.25 | 0.10 | 0.03 | 2.03 | 0.46 | 2.81 | 0 | 0 | 0 | 0 | 0 | 0 | 0 | 0 | 0 | 0 |
| 2.35 | 0.43 | 0.02 | 3.22 | 1.14 | 2.79 | 0 | 0 | 0 | 0 | 0 | 0 | 0 | 0 | 0 | 0 |
| 2.45 | 1.10 | 0.05 | 3.68 | 2.13 | 2.54 | 0 | 0 | 0 | 0 | 0 | 0 | 0 | 0 | 0 | 0 |
| 2.55 | 1.83 | 0.09 | 3.47 | 2.86 | 2.20 | 0 | 0 | 0 | 0 | 0 | 0 | 0 | 0 | 0 | 0 |
| 2.65 | 2.15 | 0.14 | 2.94 | 2.97 | 1.62 | 0 | 0 | 0 | 0.02 | 0 | 0 | 0 | 0 | 0 | 0 |
| 2.75 | 1.95 | 0.18 | 2.36 | 2.78 | 1.50 | 0.02 | 0.04 | 0.01 | 0.10 | 0 | 0 | 0 | 0 | 0 | 0 |
| 2.85 | 1.47 | 0.24 | 1.91 | 2.48 | 1.20 | 0.06 | 0.21 | 0.05 | 0.29 | 0 | 0 | 0 | 0 | 0 | 0 |
| 2.95 | 1.12 | 0.30 | 1.41 | 2.09 | 0.98 | 0.12 | 0.62 | 0.14 | 0.56 | 0 | 0 | 0.03 | 0 | 0 | 0.12 |
| 3.05 | 0.91 | 0.33 | 1.17 | 1.65 | 0.92 | 0.16 | 1.24 | 0.42 | 1.30 | 0 | 0.01 | 0.04 | 0 | 0.03 | 0.11 |
| 3.15 | 0.85 | 0.39 | 0.99 | 1.38 | 0.90 | 0.27 | 1.70 | 0.85 | 1.82 | 0.01 | 0.03 | 0.19 | 0 | 0.03 | 0.38 |
| 3.25 | 0.84 | 0.45 | 0.83 | 1.14 | 0.76 | 0.37 | 2.35 | 1.31 | 2.22 | 0.09 | 0.03 | 0.27 | 0.02 | 0.05 | 0.86 |
| 3.35 | 0.86 | 0.50 | 0.75 | 0.97 | 0.81 | 0.44 | 2.86 | 1.98 | 2.59 | 0.14 | 0.09 | 0.24 | 0.02 | 0.23 | 1.14 |
| 3.45 | 0.86 | 0.56 | 0.67 | 0.87 | 0.70 | 0.50 | 2.89 | 2.31 | 2.66 | 0.34 | 0.17 | 0.43 | 0.08 | 0.34 | 1.16 |
| 3.55 | 0.88 | 0.60 | 0.65 | 0.78 | 0.71 | 0.55 | 2.92 | 2.70 | 2.46 | 0.61 | 0.31 | 0.71 | 0.13 | 0.54 | 1.87 |
| 3.65 | 0.89 | 0.67 | 0.63 | 0.74 | 0.70 | 0.69 | 2.90 | 2.83 | 2.58 | 0.83 | 0.46 | 0.93 | 0.24 | 0.83 | 1.25 |
| 3.75 | 0.89 | 0.72 | 0.67 | 0.68 | 0.73 | 0.77 | 2.83 | 2.87 | 2.68 | 0.85 | 0.69 | 1.14 | 0.43 | 0.92 | 1.37 |
| 3.85 | 0.88 | 0.80 | 0.62 | 0.66 | 0.74 | 0.80 | 2.65 | 2.71 | 2.05 | 1.12 | 0.87 | 1.08 | 0.45 | 1.11 | 1.66 |
| 3.95 | 0.88 | 0.87 | 0.69 | 0.70 | 0.76 | 0.82 | 2.30 | 2.54 | 1.75 | 1.42 | 1.20 | 1.24 | 0.69 | 1.28 | 1.54 |
| 4.05 | 0.88 | 0.93 | 0.73 | 0.67 | 0.85 | 0.91 | 2.00 | 2.44 | 1.56 | 1.53 | 1.47 | 1.44 | 0.86 | 1.70 | 1.31 |
| 4.15 | 0.90 | 1.02 | 0.76 | 0.71 | 0.93 | 0.97 | 1.50 | 2.04 | 1.49 | 1.59 | 1.72 | 1.31 | 1.08 | 1.49 | 1.34 |
| 4.25 | 0.91 | 1.09 | 0.85 | 0.75 | 0.96 | 0.97 | 1.25 | 1.73 | 1.14 | 1.63 | 1.63 | 1.37 | 1.26 | 1.65 | 1.21 |
| 4.35 | 0.94 | 1.12 | 0.90 | 0.83 | 0.99 | 1.01 | 0.99 | 1.44 | 0.97 | 1.56 | 1.81 | 1.39 | 1.36 | 1.58 | 1.16 |
| 4.45 | 0.97 | 1.16 | 0.99 | 0.87 | 1.04 | 0.95 | 0.82 | 1.19 | 0.80 | 1.67 | 1.84 | 1.30 | 1.57 | 1.66 | 1.11 |
| 4.55 | 0.98 | 1.20 | 1.06 | 0.94 | 1.09 | 1.04 | 0.70 | 0.99 | 0.77 | 1.66 | 1.75 | 1.24 | 1.35 | 1.56 | 1.32 |
| 4.65 | 1.01 | 1.22 | 1.10 | 0.98 | 1.11 | 1.06 | 0.58 | 0.83 | 0.73 | 1.39 | 1.79 | 1.20 | 1.56 | 1.65 | 0.89 |
| 4.75 | 1.03 | 1.21 | 1.14 | 1.09 | 1.14 | 1.04 | 0.55 | 0.70 | 0.67 | 1.30 | 1.55 | 1.05 | 1.55 | 1.36 | 0.73 |
| 4.85 | 1.05 | 1.18 | 1.16 | 1.12 | 1.08 | 1.13 | 0.52 | 0.61 | 0.63 | 1.35 | 1.55 | 1.07 | 1.48 | 1.34 | 1.14 |
| 4.95 | 1.08 | 1.18 | 1.15 | 1.13 | 1.10 | 1.11 | 0.49 | 0.61 | 0.71 | 1.09 | 1.52 | 0.93 | 1.39 | 1.30 | 1.00 |
| 5.05 | 1.10 | 1.19 | 1.06 | 1.15 | 1.04 | 1.15 | 0.50 | 0.60 | 0.66 | 0.97 | 1.29 | 0.89 | 1.30 | 1.23 | 0.71 |
| 5.15 | 1.11 | 1.17 | 1.03 | 1.10 | 0.97 | 1.25 | 0.51 | 0.57 | 0.67 | 0.95 | 1.23 | 0.74 | 1.24 | 1.09 | 0.79 |
| 5.25 | 1.11 | 1.15 | 0.96 | 1.05 | 0.94 | 1.19 | 0.53 | 0.55 | 0.62 | 0.91 | 1.07 | 0.71 | 1.13 | 1.06 | 0.72 |
| 5.35 | 1.10 | 1.15 | 0.91 | 0.99 | 0.89 | 1.21 | 0.49 | 0.54 | 0.67 | 0.93 | 0.98 | 0.87 | 1.05 | 1.05 | 0.73 |
| 5.45 | 1.10 | 1.12 | 0.88 | 0.95 | 0.89 | 1.23 | 0.56 | 0.52 | 0.67 | 0.82 | 1.01 | 0.79 | 1.00 | 0.86 | 0.67 |
| 5.55 | 1.09 | 1.12 | 0.87 | 0.90 | 0.91 | 1.27 | 0.54 | 0.56 | 0.61 | 0.74 | 0.95 | 0.70 | 0.92 | 0.97 | 0.80 |
| 5.65 | 1.07 | 1.12 | 0.87 | 0.89 | 0.92 | 1.32 | 0.60 | 0.56 | 0.66 | 0.88 | 0.90 | 0.76 | 0.82 | 0.97 | 0.64 |
| 5.75 | 1.06 | 1.10 | 0.87 | 0.88 | 0.93 | 1.29 | 0.62 | 0.59 | 0.63 | 0.86 | 0.92 | 0.70 | 0.80 | 0.84 | 0.70 |
| 5.85 | 1.04 | 1.10 | 0.87 | 0.87 | 0.92 | 1.26 | 0.63 | 0.63 | 0.75 | 0.89 | 0.85 | 0.72 | 0.88 | 0.93 | 0.83 |
| 5.95 | 1.03 | 1.08 | 0.90 | 0.90 | 0.98 | 1.25 | 0.72 | 0.62 | 0.81 | 0.88 | 0.86 | 0.77 | 0.79 | 0.91 | 0.91 |

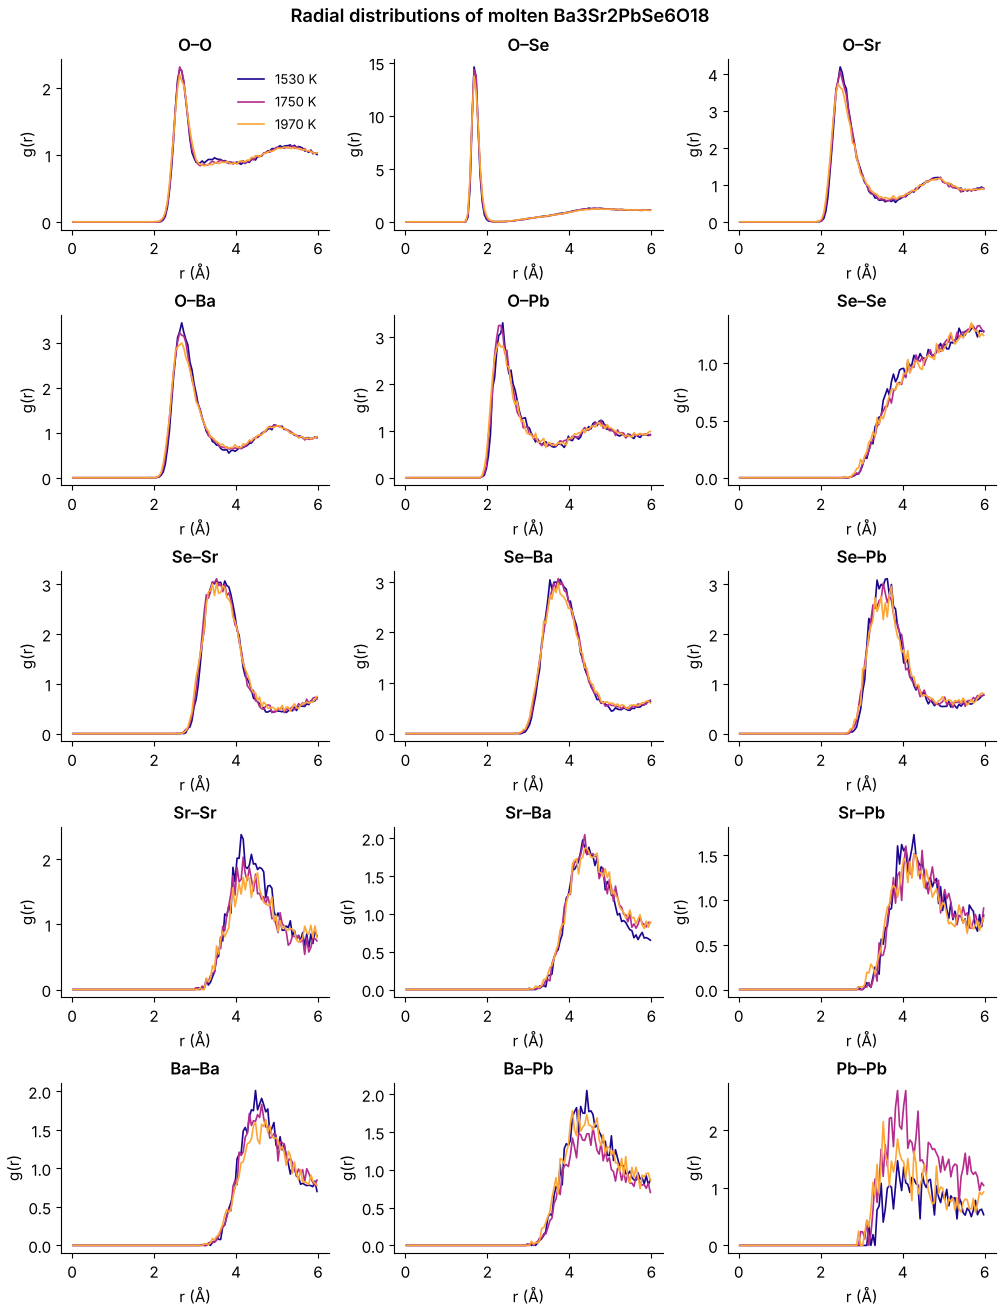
The radial distribution of each pair of elements in molten Ba3Sr2PbSe6O18, at 1530, 1750 and 1970 K.

The number of neighbours is the integral of 4πr²ρ g(r) out to the minimum after the first peak, on the finer steps. A peak under 0.8 doesn't count, and a pair is left out unless g(r), smoothed, then falls to under 1 and under 0.6 of the peak within the range gathered.

| T (K) | Pair | Peak (Å) | Height | Minimum (Å) | Of the second round the first | Of the first round the second |
| --- | --- | --- | --- | --- | --- | --- |
| 1530 | O–O | 2.62 | 2.3 | 4.15 | 7.34 | 7.34 |
| 1750 | O–O | 2.62 | 2.3 | 3.25 | 3.18 | 3.18 |
| 1970 | O–O | 2.62 | 2.2 | 3.25 | 3.18 | 3.18 |
| 1530 | O–Se | 1.68 | 14.6 | 2.30 | 1.00 | 3.00 |
| 1750 | O–Se | 1.68 | 14.3 | 2.25 | 1.00 | 3.00 |
| 1970 | O–Se | 1.68 | 13.7 | 2.35 | 1.00 | 3.00 |
| 1530 | O–Sr | 2.48 | 4.2 | 3.75 | 0.83 | 7.49 |
| 1750 | O–Sr | 2.48 | 4.1 | 3.65 | 0.77 | 6.90 |
| 1970 | O–Sr | 2.43 | 3.7 | 3.65 | 0.75 | 6.79 |
| 1530 | O–Ba | 2.68 | 3.4 | 3.85 | 1.30 | 7.82 |
| 1750 | O–Ba | 2.62 | 3.2 | 3.95 | 1.29 | 7.72 |
| 1970 | O–Ba | 2.68 | 3.0 | 3.85 | 1.22 | 7.31 |
| 1530 | O–Pb | 2.38 | 3.3 | 3.65 | 0.35 | 6.33 |
| 1750 | O–Pb | 2.33 | 3.2 | 3.45 | 0.30 | 5.33 |
| 1970 | O–Pb | 2.27 | 2.9 | 3.65 | 0.33 | 5.87 |
| 1530 | Se–Sr | 3.53 | 3.1 | 4.85 | 1.89 | 5.66 |
| 1750 | Se–Sr | 3.53 | 3.1 | 5.00 | 1.85 | 5.55 |
| 1970 | Se–Sr | 3.53 | 3.0 | 5.00 | 1.86 | 5.58 |
| 1530 | Se–Ba | 3.78 | 3.1 | 5.10 | 3.13 | 6.27 |
| 1750 | Se–Ba | 3.73 | 3.1 | 5.40 | 3.22 | 6.44 |
| 1970 | Se–Ba | 3.73 | 3.0 | 5.45 | 3.24 | 6.49 |
| 1530 | Se–Pb | 3.62 | 3.1 | 5.00 | 0.95 | 5.68 |
| 1750 | Se–Pb | 3.53 | 3.0 | 5.25 | 0.96 | 5.74 |
| 1970 | Se–Pb | 3.73 | 3.0 | 5.60 | 1.08 | 6.49 |
| 1530 | Sr–Sr | 4.12 | 2.4 | 5.80 | 2.58 | 2.58 |
| 1750 | Sr–Sr | 4.17 | 2.0 | 5.80 | 2.16 | 2.16 |
| 1970 | Sr–Sr | 4.53 | 1.8 | 5.55 | 1.91 | 1.91 |
| 1750 | Sr–Ba | 4.38 | 2.0 | 5.65 | 3.27 | 2.18 |
| 1530 | Sr–Pb | 3.98 | 1.6 | 5.85 | 1.11 | 2.21 |
| 1750 | Sr–Pb | 4.28 | 1.5 | 5.70 | 0.95 | 1.91 |
| 1970 | Sr–Pb | 4.28 | 1.5 | 5.80 | 0.96 | 1.92 |
| 1970 | Ba–Ba | 4.73 | 1.6 | 5.75 | 2.99 | 2.99 |
| 1530 | Ba–Pb | 4.42 | 2.1 | 5.85 | 1.28 | 3.84 |
| 1970 | Ba–Pb | 4.42 | 1.7 | 5.75 | 1.12 | 3.37 |
| 1530 | Pb–Pb | 3.88 | 1.5 | 5.65 | 0.83 | 0.83 |
| 1970 | Pb–Pb | 3.53 | 2.2 | 5.40 | 0.85 | 0.85 |

## Diffusion

The mean squared displacement of O, in Å²:

| Time (ps) | 1530 K | 1750 K | 1970 K |
| --- | --- | --- | --- |
| 0.1 | 0.63 | 0.74 | 0.85 |
| 0.2 | 1.18 | 1.45 | 1.71 |
| 0.3 | 1.56 | 1.97 | 2.35 |
| 0.4 | 1.88 | 2.43 | 2.92 |
| 0.7 | 2.65 | 3.57 | 4.34 |
| 1.2 | 3.62 | 5.03 | 6.19 |
| 1.9 | 4.71 | 6.67 | 8.17 |
| 3.1 | 6.20 | 9.01 | 10.89 |
| 5.0 | 8.12 | 12.14 | 14.35 |
| 7.5 | 10.19 | 15.64 | 18.44 |
| 10.0 | 12.07 | 18.89 | 22.62 |
| 12.5 | 13.92 | 21.89 | 26.54 |
| 15.0 | 15.61 | 25.07 | 30.66 |
| 17.5 | 17.03 | 27.71 | 35.38 |
| 20.0 | 19.27 | 31.02 | 40.55 |

The mean squared displacement of Se, in Å²:

| Time (ps) | 1530 K | 1750 K | 1970 K |
| --- | --- | --- | --- |
| 0.1 | 0.25 | 0.29 | 0.33 |
| 0.2 | 0.55 | 0.67 | 0.79 |
| 0.3 | 0.76 | 0.96 | 1.16 |
| 0.4 | 0.93 | 1.22 | 1.48 |
| 0.7 | 1.30 | 1.86 | 2.31 |
| 1.2 | 1.74 | 2.71 | 3.45 |
| 1.9 | 2.26 | 3.74 | 4.79 |
| 3.1 | 3.09 | 5.43 | 6.94 |
| 5.0 | 4.31 | 8.08 | 9.97 |
| 7.5 | 5.95 | 11.25 | 13.80 |
| 10.0 | 7.64 | 14.33 | 18.02 |
| 12.5 | 9.32 | 17.15 | 22.06 |
| 15.0 | 11.00 | 20.46 | 26.27 |
| 17.5 | 12.34 | 22.93 | 31.04 |
| 20.0 | 14.46 | 26.36 | 36.18 |

The mean squared displacement of Sr, in Å²:

| Time (ps) | 1530 K | 1750 K | 1970 K |
| --- | --- | --- | --- |
| 0.1 | 0.28 | 0.33 | 0.38 |
| 0.2 | 0.58 | 0.71 | 0.85 |
| 0.3 | 0.80 | 1.03 | 1.24 |
| 0.4 | 0.97 | 1.30 | 1.58 |
| 0.7 | 1.38 | 1.98 | 2.46 |
| 1.2 | 1.91 | 2.92 | 3.67 |
| 1.9 | 2.55 | 4.11 | 5.12 |
| 3.1 | 3.52 | 5.98 | 7.41 |
| 5.0 | 4.92 | 9.28 | 10.97 |
| 7.5 | 6.54 | 13.60 | 15.96 |
| 10.0 | 8.12 | 18.21 | 20.84 |
| 12.5 | 9.50 | 22.54 | 26.87 |
| 15.0 | 11.16 | 27.46 | 32.29 |
| 17.5 | 12.21 | 31.14 | 37.67 |
| 20.0 | 13.70 | 36.09 | 44.58 |

The mean squared displacement of Ba, in Å²:

| Time (ps) | 1530 K | 1750 K | 1970 K |
| --- | --- | --- | --- |
| 0.1 | 0.21 | 0.25 | 0.29 |
| 0.2 | 0.55 | 0.67 | 0.78 |
| 0.3 | 0.81 | 1.03 | 1.22 |
| 0.4 | 1.00 | 1.33 | 1.60 |
| 0.7 | 1.40 | 2.07 | 2.53 |
| 1.2 | 1.91 | 3.03 | 3.84 |
| 1.9 | 2.51 | 4.23 | 5.38 |
| 3.1 | 3.50 | 6.28 | 7.97 |
| 5.0 | 5.08 | 9.42 | 12.00 |
| 7.5 | 7.01 | 13.87 | 17.25 |
| 10.0 | 8.85 | 18.41 | 22.08 |
| 12.5 | 10.44 | 23.04 | 26.79 |
| 15.0 | 12.01 | 27.67 | 31.73 |
| 17.5 | 13.90 | 32.05 | 36.40 |
| 20.0 | 15.63 | 35.55 | 42.82 |

The mean squared displacement of Pb, in Å²:

| Time (ps) | 1530 K | 1750 K | 1970 K |
| --- | --- | --- | --- |
| 0.1 | 0.15 | 0.18 | 0.20 |
| 0.2 | 0.46 | 0.54 | 0.60 |
| 0.3 | 0.78 | 0.93 | 1.05 |
| 0.4 | 1.06 | 1.30 | 1.47 |
| 0.7 | 1.64 | 2.22 | 2.53 |
| 1.2 | 2.29 | 3.41 | 3.92 |
| 1.9 | 3.09 | 4.85 | 5.51 |
| 3.1 | 4.29 | 7.05 | 8.12 |
| 5.0 | 6.22 | 10.28 | 12.12 |
| 7.5 | 8.50 | 13.92 | 16.82 |
| 10.0 | 9.95 | 18.09 | 21.69 |
| 12.5 | 11.76 | 22.14 | 26.24 |
| 15.0 | 13.30 | 25.70 | 31.08 |
| 17.5 | 15.51 | 28.97 | 34.96 |
| 20.0 | 18.27 | 33.13 | 40.79 |

D is a sixth of the slope between a tenth and four tenths of the run, with an error from resampling the atoms. The table has it in 10⁻⁵ cm²/s, which is a tenth of an Å²/ps.

| Element | 1530 K | 1750 K | 1970 K |
| --- | --- | --- | --- |
| O | 1.21 ± 0.05 | 2.07 ± 0.07 | 2.87 ± 0.11 |
| Se | 1.11 ± 0.08 | 2.01 ± 0.12 | 2.89 ± 0.19 |
| Sr | 0.97 ± 0.12 | 2.97 ± 0.26 | 3.71 ± 0.39 |
| Ba | 1.16 ± 0.13 | 2.95 ± 0.27 | 3.34 ± 0.42 |
| Pb | 1.27 ± 0.18 | 2.53 ± 0.34 | 3.13 ± 0.46 |

## Ionic conductivity

If the ions moved independently with their nominal charges, σ would be Σ N q² D / (V kT), which is 16.02 S/cm when q is in e, D in Å²/ps, V in Å³ and kT in eV. At 1530 K that is 16.02 × (288 × 2² × 0.1207 + 96 × 4² × 0.1109 + 32 × 2² × 0.0969 + 48 × 2² × 0.1157 + 16 × 2² × 0.1274)/(10092 × 0.1318) = 4.24 S/cm. Ions that are bound in a complex move together and carry less. So the second value uses the growth of the squared total dipole, Σ q r, between 1 and 3 ps, in the place of 6 t Σ N q² D. Its error is from five blocks.

| T (K) | Independent (S/cm) | Dipole's growth over 6 t V (e²/Å ps) | Together (S/cm) |
| --- | --- | --- | --- |
| 1530 | 4.24 ± 0.17 | 9.74e-3 ± 2.67e-3 | 1.18 ± 0.32 |
| 1750 | 6.53 ± 0.21 | 1.95e-2 ± 3.02e-3 | 2.08 ± 0.32 |
| 1970 | 7.96 ± 0.30 | 2.67e-2 ± 6.05e-3 | 2.52 ± 0.57 |

## Viscosity

The viscosity is V/kT times the integral of a shear stress's correlation with itself. Five independent shear stresses were followed, each in two halves of the run, and the error is the standard error of those ten. The table has the integral in mPa s against its upper limit.

| Limit (ps) | 1530 K | 1750 K | 1970 K |
| --- | --- | --- | --- |
| 0.2 | 1.65 ± 0.09 | 1.45 ± 0.11 | 1.22 ± 0.06 |
| 0.4 | 2.19 ± 0.17 | 1.81 ± 0.20 | 1.58 ± 0.11 |
| 0.6 | 2.70 ± 0.23 | 2.18 ± 0.30 | 1.80 ± 0.16 |
| 0.8 | 3.00 ± 0.29 | 2.49 ± 0.40 | 1.90 ± 0.20 |
| 1.0 | 3.28 ± 0.34 | 2.75 ± 0.49 | 2.02 ± 0.25 |
| 1.2 | 3.52 ± 0.39 | 2.84 ± 0.59 | 2.12 ± 0.28 |
| 1.4 | 3.77 ± 0.43 | 2.92 ± 0.68 | 2.22 ± 0.27 |
| 1.6 | 3.99 ± 0.48 | 2.95 ± 0.75 | 2.27 ± 0.27 |
| 1.8 | 4.22 ± 0.54 | 2.97 ± 0.80 | 2.40 ± 0.27 |
| 2.0 | 4.42 ± 0.60 | 3.11 ± 0.86 | 2.48 ± 0.27 |
| 2.2 | 4.55 ± 0.63 | 3.14 ± 0.90 | 2.49 ± 0.28 |
| 2.4 | 4.72 ± 0.67 | 3.24 ± 0.94 | 2.50 ± 0.30 |
| 2.6 | 4.85 ± 0.73 | 3.41 ± 0.98 | 2.46 ± 0.33 |
| 2.8 | 4.93 ± 0.78 | 3.58 ± 1.03 | 2.42 ± 0.35 |
| 3.0 | 4.94 ± 0.85 | 3.76 ± 1.11 | 2.37 ± 0.37 |
| 3.2 | 4.93 ± 0.93 | 3.97 ± 1.18 | 2.37 ± 0.40 |
| 3.4 | 5.05 ± 1.03 | 4.19 ± 1.24 | 2.40 ± 0.40 |
| 3.6 | 5.15 ± 1.11 | 4.32 ± 1.31 | 2.43 ± 0.46 |
| 3.8 | 5.15 ± 1.17 | 4.48 ± 1.35 | 2.47 ± 0.48 |
| 4.0 | 5.21 ± 1.26 | 4.60 ± 1.40 | 2.50 ± 0.53 |

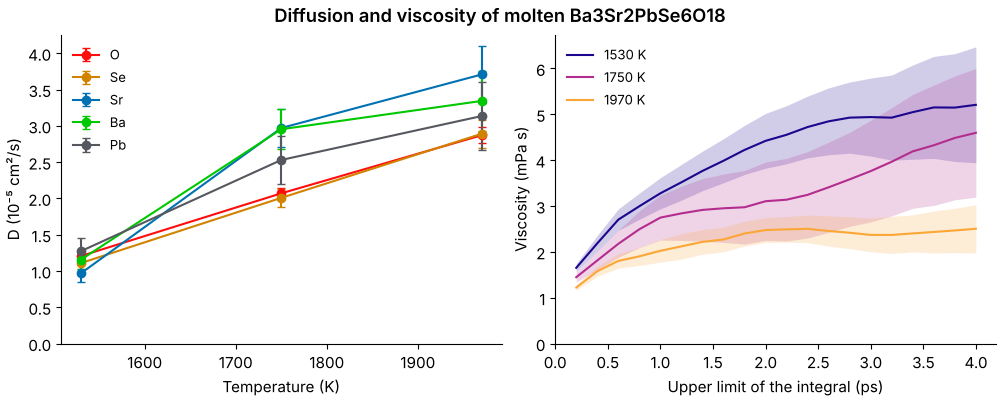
Each element's diffusion coefficient in molten Ba3Sr2PbSe6O18 against temperature (left), and the Green–Kubo integral of its shear stress with its standard error (right). Its noise grows with the limit, so a viscosity is read from the first stretch that rises by under 15%, if there is one, and leaves out any later drift.

Noise grows with the limit, so the value taken is the mean over the first stretch, from 0.6, 1, 1.4 or 2 ps to twice that, in which the integral rises by under 15%. Half that stretch's change is added to its error in quadrature. Failing such a stretch the last is used, and gives only a lower limit if the rise is larger than the error. At 1530 K it is 4.90 ± 0.97 mPa s, from 2 to 4 ps. At 1750 K it is 2.92 ± 0.72 mPa s, from 1 to 2 ps. At 1970 K it is 2.40 ± 0.31 mPa s, from 1.4 to 2.8 ps.
